# Thermoelectric transport: Na9CaCu9Hg6Pd2Br36, polymorph F1

The bands are VASP's, in r²SCAN, with a Hubbard U where the polymorph has one.

The nominal charges in Na9CaCu9Hg6Pd2Br36 are Na +1, Ca +2, Cu +1, Hg +2, Pd +2 and Br -1.

## Thermoelectric transport in Na9CaCu9Hg6Pd2Br36 (F1)

The values are those of one ordering, F1-1, which stands for 99% of the polymorph at 300 K. The other orderings are left out, and so is the scattering by disorder. The bands, and any rates of scattering, are those of the calculation of the carriers.

### From the bands alone

The Seebeck coefficient S is the mean entropy that a carrier takes with it, over its charge. It depends on how the time between collisions changes with energy, and not on its size, so with few carriers, all of one kind, the bands nearly settle it. Rigid bands are filled to each doping. Two simple models show how much it hangs on the scattering: one time for all carriers, and a rate in proportion to the density of states, as sound waves give. σ/τ is the conductivity for each second of that one time. A mean S is tr(σS)/tr σ, in which each direction counts by its conductivity, so off-diagonal terms can put it outside the three entries shown. The second model's rate can turn the sign of S, which is that model's doing and no prediction. Where heat excites about as many carriers as the doping gives, electrons and holes cancel in S, which then hangs on the gap and on the ratio of their times.

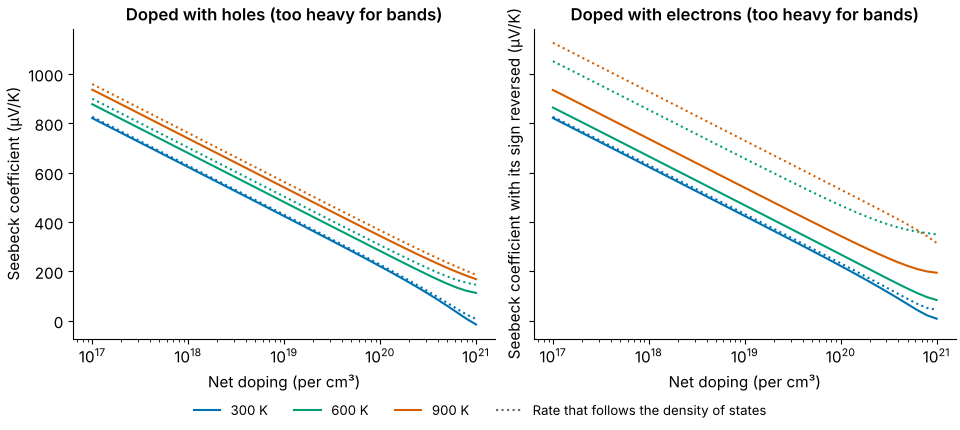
The Seebeck coefficient of Na9CaCu9Hg6Pd2Br36 (F1) from its bands alone, for grains side by side. Solid lines give every carrier the same time between collisions, and dotted ones a rate of scattering in proportion to the density of states. Where the carriers are too heavy for bands, the values are only formal.

With holes, which are too heavy for band transport, so that these are formal values, BoltzTraP2's sums give the following, with S in μV/K:

| T (K) | Net doping per cm³ | Fermi level into the band (eV) | S xx | S yy | S zz | Mean S | Mean S in the second model | σ/τ (S/(m s)) |
| --- | --- | --- | --- | --- | --- | --- | --- | --- |
| 300 | 10¹⁷ | −0.229 | +866 | +881 | +846 | +821 | +827 | 7.78×10¹³ |
| 300 | 3×10¹⁷ | −0.201 | +772 | +787 | +751 | +726 | +732 | 2.33×10¹⁴ |
| 300 | 10¹⁸ | −0.170 | +668 | +684 | +648 | +623 | +629 | 7.78×10¹⁴ |
| 300 | 3×10¹⁸ | −0.141 | +574 | +589 | +553 | +528 | +534 | 2.33×10¹⁵ |
| 300 | 10¹⁹ | −0.110 | +470 | +486 | +449 | +424 | +430 | 7.72×10¹⁵ |
| 300 | 3×10¹⁹ | −0.081 | +375 | +392 | +354 | +328 | +334 | 2.28×10¹⁶ |
| 300 | 10²⁰ | −0.049 | +270 | +290 | +247 | +221 | +228 | 7.18×10¹⁶ |
| 300 | 3×10²⁰ | −0.015 | +173 | +202 | +144 | +115 | +124 | 1.80×10¹⁷ |
| 300 | 10²¹ | +0.038 | +76 | +140 | 0 | −15 | +7 | 2.57×10¹⁷ |
| 600 | 10¹⁷ | −0.484 | +941 | +1029 | +878 | +878 | +900 | 3.85×10¹³ |
| 600 | 3×10¹⁷ | −0.427 | +847 | +935 | +784 | +783 | +805 | 1.15×10¹⁴ |
| 600 | 10¹⁸ | −0.365 | +743 | +831 | +680 | +679 | +702 | 3.84×10¹⁴ |
| 600 | 3×10¹⁸ | −0.308 | +648 | +737 | +585 | +585 | +607 | 1.15×10¹⁵ |
| 600 | 10¹⁹ | −0.245 | +545 | +633 | +481 | +481 | +503 | 3.83×10¹⁵ |
| 600 | 3×10¹⁹ | −0.188 | +450 | +538 | +386 | +386 | +409 | 1.14×10¹⁶ |
| 600 | 10²⁰ | −0.124 | +347 | +435 | +281 | +283 | +306 | 3.64×10¹⁶ |
| 600 | 3×10²⁰ | −0.061 | +253 | +342 | +181 | +190 | +217 | 9.77×10¹⁶ |
| 600 | 10²¹ | +0.025 | +156 | +237 | +63 | +113 | +146 | 2.27×10¹⁷ |
| 900 | 10¹⁷ | −0.750 | +980 | +1037 | +910 | +936 | +959 | 2.85×10¹³ |
| 900 | 3×10¹⁷ | −0.664 | +887 | +943 | +816 | +842 | +865 | 8.53×10¹³ |
| 900 | 10¹⁸ | −0.571 | +783 | +839 | +712 | +739 | +761 | 2.84×10¹⁴ |
| 900 | 3×10¹⁸ | −0.486 | +688 | +745 | +617 | +644 | +666 | 8.53×10¹⁴ |
| 900 | 10¹⁹ | −0.392 | +585 | +641 | +514 | +540 | +563 | 2.84×10¹⁵ |
| 900 | 3×10¹⁹ | −0.306 | +490 | +546 | +419 | +446 | +469 | 8.46×10¹⁵ |
| 900 | 10²⁰ | −0.211 | +386 | +441 | +314 | +344 | +366 | 2.76×10¹⁶ |
| 900 | 3×10²⁰ | −0.120 | +292 | +344 | +218 | +253 | +276 | 7.84×10¹⁶ |
| 900 | 10²¹ | −0.003 | +191 | +231 | +115 | +169 | +186 | 2.25×10¹⁷ |

With four different tenths of the k-points left out of the fit, the mean S at 300 K and 10¹⁹ holes per cm³ is +423.5, +423.7, +423.2 and +423.3.

With electrons, which are too heavy for band transport, so that these are formal values, BoltzTraP2's sums give the following, with S in μV/K:

| T (K) | Net doping per cm³ | Fermi level into the band (eV) | S xx | S yy | S zz | Mean S | Mean S in the second model | σ/τ (S/(m s)) |
| --- | --- | --- | --- | --- | --- | --- | --- | --- |
| 300 | 10¹⁷ | −0.225 | −844 | −819 | −808 | −822 | −827 | 7.53×10¹³ |
| 300 | 3×10¹⁷ | −0.197 | −749 | −724 | −713 | −727 | −733 | 2.26×10¹⁴ |
| 300 | 10¹⁸ | −0.166 | −645 | −620 | −609 | −623 | −631 | 7.53×10¹⁴ |
| 300 | 3×10¹⁸ | −0.137 | −551 | −526 | −514 | −529 | −536 | 2.25×10¹⁵ |
| 300 | 10¹⁹ | −0.106 | −447 | −422 | −410 | −424 | −433 | 7.47×10¹⁵ |
| 300 | 3×10¹⁹ | −0.077 | −352 | −326 | −315 | −329 | −338 | 2.21×10¹⁶ |
| 300 | 10²⁰ | −0.044 | −246 | −218 | −207 | −222 | −233 | 6.94×10¹⁶ |
| 300 | 3×10²⁰ | −0.011 | −147 | −112 | −101 | −119 | −134 | 1.75×10¹⁷ |
| 300 | 10²¹ | +0.047 | −54 | +29 | +36 | −8 | −45 | 2.72×10¹⁷ |
| 600 | 10¹⁷ | −0.475 | −882 | −854 | −863 | −864 | −1052 | 4.00×10¹³ |
| 600 | 3×10¹⁷ | −0.418 | −788 | −760 | −769 | −770 | −958 | 1.20×10¹⁴ |
| 600 | 10¹⁸ | −0.356 | −684 | −657 | −666 | −666 | −855 | 4.01×10¹⁴ |
| 600 | 3×10¹⁸ | −0.299 | −589 | −562 | −571 | −572 | −760 | 1.20×10¹⁵ |
| 600 | 10¹⁹ | −0.237 | −485 | −458 | −467 | −468 | −657 | 3.99×10¹⁵ |
| 600 | 3×10¹⁹ | −0.179 | −390 | −363 | −373 | −373 | −564 | 1.18×10¹⁶ |
| 600 | 10²⁰ | −0.115 | −286 | −258 | −269 | −269 | −467 | 3.79×10¹⁶ |
| 600 | 3×10²⁰ | −0.051 | −189 | −161 | −178 | −173 | −392 | 1.01×10¹⁷ |
| 600 | 10²¹ | +0.043 | −81 | −74 | −126 | −84 | −350 | 2.25×10¹⁷ |
| 900 | 10¹⁷ | −0.731 | −926 | −933 | −974 | −935 | −1127 | 3.29×10¹³ |
| 900 | 3×10¹⁷ | −0.646 | −831 | −839 | −880 | −841 | −1032 | 9.88×10¹³ |
| 900 | 10¹⁸ | −0.552 | −727 | −735 | −777 | −737 | −928 | 3.29×10¹⁴ |
| 900 | 3×10¹⁸ | −0.467 | −633 | −640 | −682 | −643 | −834 | 9.87×10¹⁴ |
| 900 | 10¹⁹ | −0.373 | −529 | −537 | −579 | −539 | −730 | 3.28×10¹⁵ |
| 900 | 3×10¹⁹ | −0.287 | −435 | −443 | −485 | −445 | −635 | 9.79×10¹⁵ |
| 900 | 10²⁰ | −0.191 | −331 | −342 | −386 | −343 | −532 | 3.20×10¹⁶ |
| 900 | 3×10²⁰ | −0.097 | −239 | −257 | −305 | −256 | −436 | 9.09×10¹⁶ |
| 900 | 10²¹ | +0.035 | −154 | −206 | −256 | −194 | −315 | 2.71×10¹⁷ |

With four different tenths of the k-points left out of the fit, the mean S at 300 K and 10¹⁹ electrons per cm³ is −424.6, −424.5, −424.6 and −425.4.

### Limits

The error bar on a Seebeck coefficient from the bands alone is its largest change when a tenth of the k-points is left out of the fit. That covers the sampling alone, and not the functional or the model. Spin–orbit coupling is left out of F1-1, though heavy elements make up much of a band edge in the run that relaxed the cell, so that side's mass is uncertain. No power factor is given. The least direct gap is under 0.5 eV in the r²SCAN+rVV10 run that relaxed the cell, so the lightest mass is probably too small. The holes are so heavy that they may hop, and the Seebeck coefficient of a band then doesn't apply. The electrons are so heavy that they may hop, and the Seebeck coefficient of a band then doesn't apply. The bands are taken as rigid, and as they are at 0 K. Whether the crystal can be doped so far, or survives these temperatures, isn't decided here.
